# Isotope shifts of the vibrations: Y2Ti3Pb3H30, polymorph S15

The nominal charges in Y2Ti3Pb3H30 are Y +3, Ti +4, Pb +4 and H -1.

The modes are from r²SCAN+rVV10, in our DFT code. The log of the vibrations tells of the occupations. The modes at 19 cm⁻¹ (A) and 20 cm⁻¹ (A) can't be told from zero, as the noise in the force constants is worth up to 26 cm⁻¹ there. Such modes are left out below.

Changing an isotope changes the masses and leaves the force constants alone, so the shifts show which atoms each line belongs to. The dynamical matrix was built again from the force constants that were calculated for the vibrations at Γ, with each of the elements below in turn given another mass, and modes were paired by the overlap of their eigenvectors. A star marks a pair whose squared overlap is under 0.7, where the new mass mixes neighbouring modes and the shift means little. The masses are physical constants.

| Element | Usual mass (amu) | Substituted mass (amu) |
| --- | --- | --- |
| H | 1.008 | 2.014 |
| Ti | 47.867 | 49.945 |

| cm⁻¹ | Symmetry | H's share (%), and shift with ²H (cm⁻¹) | Ti's share (%), and shift with ⁵⁰Ti (cm⁻¹) |
| --- | --- | --- | --- |
| 10.3 | A | 3, -0.17 | 19, -0.04 |
| 12.8 | A | 2, -0.14 | 12, -0.03 |
| 23.9 | A | 86, -7.07 | 2, -0.01 |
| 25.2 | A | 9, -0.39 | 10, -0.05 |
| 27.6 | A | 2, -0.24 | 4, -0.02 |
| 28.4 | A | 2, -0.18 | 2, -0.01 |
| 30.1 | A | 2, -0.58* | 1, -0.01 |
| 32.6 | A | 98, -9.40 | 0, 0.00 |
| 41.1 | A | 7, -0.44 | 65, -0.57 |
| 43.0 | A | 98, -11.97* | 1, -0.01 |
| 47.2 | A | 97, -13.80 | 1, -0.01 |
| 50.3 | A | 99, -14.73 | 0, 0.00 |
| 55.7 | A | 4, -0.46 | 8, -0.10 |
| 66.0 | A | 97, -19.18 | 1, -0.02 |
| 67.6 | A | 4, -0.94 | 68, -0.96 |
| 69.9 | A | 100, -20.42 | 0, 0.00 |
| 72.6 | A | 100, -21.19 | 0, 0.00 |
| 76.5 | A | 98, -22.45 | 0, 0.00 |
| 79.7 | A | 3, 0.15* | 3, -0.05 |
| 95.9 | A | 99, -28.01 | 0, -0.01 |
| 97.3 | A | 73, -28.22 | 12, -0.42 |
| 98.3 | A | 37, -1.52* | 28, -0.44 |
| 100.1 | A | 90, -29.07 | 4, -0.08 |
| 101.4 | A | 3, -1.02 | 27, -0.59 |
| 103.1 | A | 99, -30.12 | 1, -0.01 |
| 110.5 | A | 19, -2.94* | 45, -1.12 |
| 111.3 | A | 90, -33.09* | 5, -0.05 |
| 118.3 | A | 100, -34.56 | 0, 0.00 |
| 122.1 | A | 100, -35.75 | 0, 0.00 |
| 126.5 | A | 100, -37.01 | 0, 0.00 |
| 131.9 | A | 58, -38.71* | 22, -1.15* |
| 132.5 | A | 42, -1.18* | 31, -0.30* |
| 136.2 | A | 100, -39.95 | 0, 0.00 |
| 144.3 | A | 100, -42.13 | 0, 0.00 |
| 150.6 | A | 2, -1.23 | 71, -2.22 |
| 152.9 | A | 100, -44.62 | 0, 0.00 |
| 154.1 | A | 100, -45.03 | 0, 0.00 |
| 157.7 | A | 100, -46.08 | 0, -0.01 |
| 158.8 | A | 93, -45.14* | 3, -0.14 |
| 160.4 | A | 100, -47.03* | 0, 0.00 |
| 165.8 | A | 18, -1.15 | 39, -1.42 |
| 167.1 | A | 93, -48.92 | 3, -0.06 |
| 170.6 | A | 100, -49.90 | 0, 0.00 |
| 173.5 | A | 100, -50.74 | 0, 0.00 |
| 180.5 | A | 99, -52.69 | 0, -0.02 |
| 183.1 | A | 100, -53.51 | 0, 0.00 |
| 194.7 | A | 100, -56.96 | 0, -0.01 |
| 197.8 | A | 2, -1.33 | 86, -3.59 |
| 198.1 | A | 99, -57.93 | 1, 0.00 |
| 203.8 | A | 85, -59.33 | 12, -1.04 |
| 205.1 | A | 93, -59.83 | 5, -0.28 |
| 207.5 | A | 21, -1.90 | 51, -1.42* |
| 208.0 | A | 3, -1.70 | 91, -4.08 |
| 211.2 | A | 100, -61.77 | 0, 0.00 |
| 224.3 | A | 100, -65.60 | 0, 0.00 |
| 225.9 | A | 100, -66.18 | 0, 0.00 |
| 239.4 | A | 100, -70.03 | 0, 0.00 |
| 267.5 | A | 99, -77.42 | 0, 0.00 |
| 291.2 | A | 0, -1.16 | 98, -6.01 |
| 299.7 | A | 99, -86.08 | 0, 0.00 |
| 390.7 | A | 98, -111.14 | 0, 0.00 |
| 406.9 | A | 98, -114.95 | 0, 0.00 |
| 553.5 | A | 100, -161.90 | 0, 0.00 |
| 570.9 | A | 99, -165.42 | 1, -0.08 |
| 579.9 | A | 99, -167.40 | 0, -0.01 |
| 689.6 | A | 98, -198.04 | 0, -0.05 |
| 738.9 | A | 98, -211.81 | 1, -0.21 |
| 745.9 | A | 98, -212.95 | 0, -0.04 |
| 771.6 | A | 100, -225.04 | 0, -0.02 |
| 806.3 | A | 98, -231.48 | 1, -0.20 |
| 852.0 | A | 99, -246.61 | 1, -0.11 |
| 872.1 | A | 99, -251.67 | 0, -0.01 |
| 910.5 | A | 99, -263.54 | 1, -0.15 |
| 922.3 | A | 98, -263.63 | 2, -0.36 |
| 938.5 | A | 98, -267.71 | 2, -0.38 |
| 952.0 | A | 99, -274.68 | 1, -0.23 |
| 955.3 | A | 100, -277.90 | 0, -0.04 |
| 983.6 | A | 99, -285.48 | 0, -0.06 |
| 1007.8 | A | 100, -294.78 | 0, 0.00 |
| 1056.3 | A | 99, -303.99 | 1, -0.29 |
| 1070.2 | A | 99, -307.98 | 1, -0.29 |
| 1074.4 | A | 99, -309.68 | 1, -0.28 |
| 1084.5 | A | 99, -312.97 | 0, 0.00 |
| 1115.6 | A | 99, -323.06 | 1, -0.22 |
| 1121.3 | A | 100, -326.26 | 0, -0.03 |
| 1134.1 | A | 100, -331.47 | 0, -0.02 |
| 1163.4 | A | 99, -337.44* | 1, -0.14 |
| 1164.0 | A | 100, -339.47* | 0, -0.04 |
| 1178.8 | A | 99, -341.51 | 0, -0.10 |
| 1207.9 | A | 100, -352.35 | 0, 0.00 |
| 1217.6 | A | 100, -355.45 | 0, 0.00 |
| 1231.3 | A | 99, -356.68 | 1, -0.17 |
| 1246.5 | A | 100, -363.12 | 0, -0.09 |
| 1273.7 | A | 100, -370.82 | 0, -0.09 |
| 1340.6 | A | 100, -391.87 | 0, -0.02 |
| 1345.1 | A | 99, -390.30 | 1, -0.18 |
| 1353.3 | A | 99, -391.73 | 1, -0.24 |
| 1376.9 | A | 100, -402.51 | 0, -0.01 |
| 1378.7 | A | 100, -401.61 | 0, -0.10 |
| 1445.0 | A | 100, -421.07 | 0, -0.10 |
| 4044.7 | A | 100, -1183.32 | 0, 0.00 |
| 4374.4 | A | 100, -1279.79 | 0, 0.00 |
| 4378.5 | A | 100, -1280.97 | 0, 0.00 |
| 4403.0 | A | 100, -1288.13 | 0, 0.00 |
| 4405.5 | A | 100, -1288.87 | 0, 0.00 |
| 4409.0 | A | 100, -1289.90 | 0, 0.00 |
| 4412.3 | A | 100, -1290.87 | 0, 0.00 |
| 4414.9 | A | 100, -1291.63 | 0, 0.00 |
| 4416.8 | A | 100, -1292.17 | 0, 0.00 |

For a small change of mass, or a mode that the element dominates, and unless the mode mixes with a near one of its own symmetry, a shift is close to ω[√(1 − s(1 − m/m′)) − 1], where m and m′ are the two masses and s is the element's share of the kinetic energy. That is exact for a diatomic molecule, and for any mode to first order in the change of mass. For the mode at 4417 cm⁻¹ (A) with ²H that is 4416.8 × [√(1 − 1.000 × 0.4995) − 1] = -1292.17 cm⁻¹, against -1292.17 from the whole matrix. The shifts are harmonic, and leave out the change of volume and the disorder of a mixture of isotopes.

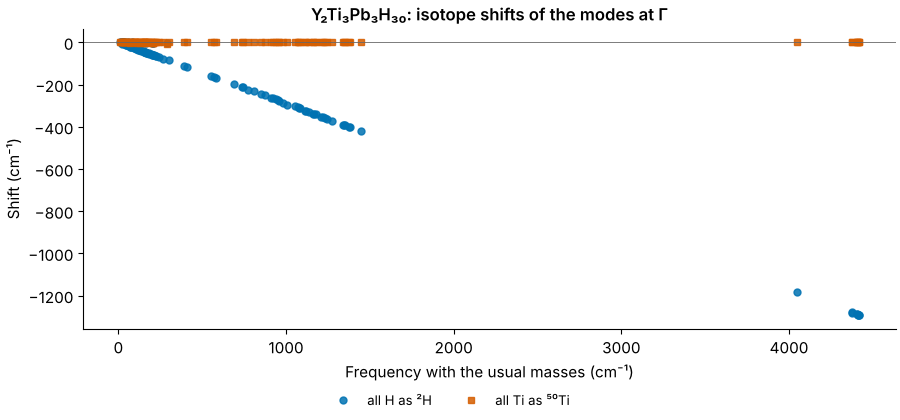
How far each real mode at Γ of polymorph S15 of Y2Ti3Pb3H30 moves when all atoms of one element are given another isotope's mass.
